# Isotope shifts of the vibrations: Na2Li2TiSiF12, polymorph S40

The nominal charges in Na2Li2TiSiF12 are Na +1, Li +1, Ti +4, Si +4 and F -1.

The modes are from r²SCAN+rVV10, in our DFT code.

Changing an isotope changes the masses and leaves the force constants alone, so the shifts show which atoms each line belongs to. The dynamical matrix was built again from the force constants that were calculated for the vibrations at Γ, with each of the elements below in turn given another mass, and modes were paired by the overlap of their eigenvectors. A star marks a pair whose squared overlap is under 0.7, where the new mass mixes neighbouring modes and the shift means little. The masses are physical constants.

| Element | Usual mass (amu) | Substituted mass (amu) |
| --- | --- | --- |
| Li | 6.940 | 6.015 |
| Si | 28.085 | 29.974 |
| Ti | 47.867 | 49.945 |

| cm⁻¹ | Symmetry | Li's share (%), and shift with ⁶Li (cm⁻¹) | Si's share (%), and shift with ³⁰Si (cm⁻¹) | Ti's share (%), and shift with ⁵⁰Ti (cm⁻¹) |
| --- | --- | --- | --- | --- |
| 83.2 | A″ | 3, 0.17 | 7, -0.19 | 14, -0.26 |
| 85.9 | A′ | 2, 0.11 | 8, -0.23 | 14, -0.26 |
| 86.1 | A″ | 1, 0.06 | 6, -0.17 | 17, -0.32 |
| 96.9 | A′ | 2, 0.15 | 8, -0.25 | 11, -0.24 |
| 100.2 | A′ | 2, 0.14 | 5, -0.17 | 13, -0.29 |
| 101.9 | A″ | 3, 0.22 | 5, -0.18 | 6, -0.13 |
| 117.1 | A′ | 2, 0.17 | 3, -0.12 | 15, -0.38 |
| 122.1 | A′ | 6, 0.46 | 7, -0.26 | 2, -0.05 |
| 123.9 | A″ | 2, 0.14 | 1, -0.04 | 4, -0.10 |
| 126.6 | A″ | 1, 0.12 | 3, -0.14 | 2, -0.05 |
| 130.9 | A″ | 0, 0.03 | 1, -0.04 | 0, -0.01 |
| 133.0 | A′ | 1, 0.06 | 3, -0.11 | 1, -0.04 |
| 136.0 | A′ | 0, 0.04 | 0, -0.02 | 1, -0.03 |
| 137.1 | A″ | 1, 0.06 | 8, -0.36 | 12, -0.37 |
| 143.0 | A′ | 1, 0.05 | 1, -0.03 | 0, -0.01 |
| 144.7 | A″ | 1, 0.06 | 2, -0.09 | 1, -0.02 |
| 147.1 | A′ | 0, 0.03 | 1, -0.06 | 2, -0.07 |
| 152.9 | A′ | 1, 0.10 | 1, -0.05 | 1, -0.03 |
| 153.5 | A″ | 2, 0.22 | 11, -0.55 | 14, -0.47 |
| 156.8 | A′ | 1, 0.08 | 1, -0.05 | 1, -0.04 |
| 157.1 | A″ | 1, 0.06 | 1, -0.05 | 3, -0.10 |
| 160.3 | A″ | 2, 0.16 | 2, -0.09 | 6, -0.21 |
| 166.6 | A″ | 3, 0.32 | 1, -0.08 | 6, -0.19 |
| 170.0 | A″ | 1, 0.16 | 2, -0.10 | 0, -0.02 |
| 175.0 | A′ | 0, 0.03 | 1, -0.07 | 1, -0.05 |
| 178.6 | A″ | 0, 0.03 | 2, -0.09 | 1, -0.02 |
| 178.8 | A′ | 1, 0.16 | 1, -0.04 | 1, -0.05 |
| 183.9 | A″ | 1, 0.08 | 0, -0.02 | 6, -0.23 |
| 186.6 | A′ | 2, 0.20 | 0, -0.01 | 3, -0.11 |
| 194.5 | A″ | 4, 0.49 | 0, -0.03 | 3, -0.11 |
| 198.9 | A″ | 2, 0.24 | 1, -0.08 | 0, -0.02 |
| 201.7 | A′ | 2, 0.30 | 1, -0.06 | 1, -0.04 |
| 203.6 | A″ | 2, 0.21 | 0, -0.02 | 0, -0.01 |
| 206.0 | A′ | 2, 0.26 | 2, -0.14 | 1, -0.03 |
| 211.0 | A″ | 2, 0.23 | 1, -0.04 | 1, -0.06 |
| 211.5 | A′ | 2, 0.32 | 1, -0.08 | 0, -0.01 |
| 220.7 | A″ | 3, 0.45 | 0, -0.02 | 1, -0.07 |
| 221.7 | A′ | 3, 0.47 | 1, -0.04 | 5, -0.25 |
| 233.9 | A′ | 3, 0.36 | 0, -0.01 | 3, -0.13 |
| 247.0 | A″ | 60, 8.48 | 1, -0.06 | 2, -0.13 |
| 253.2 | A′ | 68, 12.70* | 1, -0.06 | 4, -0.21 |
| 259.0 | A″ | 15, 2.31 | 0, -0.01 | 18, -1.03 |
| 261.0 | A″ | 7, 1.91 | 0, -0.03 | 6, -0.32 |
| 262.0 | A′ | 7, -1.47* | 0, -0.03 | 15, -0.84 |
| 269.2 | A′ | 11, 2.74* | 0, -0.02 | 11, -0.62 |
| 272.3 | A″ | 13, 2.30 | 0, -0.04 | 5, -0.29 |
| 273.3 | A′ | 5, 1.72 | 0, -0.02 | 3, -0.15 |
| 277.2 | A″ | 6, 1.37 | 1, -0.10 | 2, -0.12 |
| 279.3 | A′ | 5, 1.11 | 0, 0.00 | 2, -0.10 |
| 283.0 | A″ | 20, 3.23 | 0, -0.04 | 5, -0.31 |
| 288.0 | A″ | 6, 3.17 | 0, -0.04 | 1, -0.09 |
| 293.5 | A′ | 8, 1.17 | 0, -0.04 | 4, -0.34 |
| 296.5 | A′ | 17, 3.26 | 0, 0.00 | 11, -0.65 |
| 302.8 | A′ | 13, 3.23 | 1, -0.07 | 8, -0.51 |
| 306.9 | A″ | 11, 2.22 | 1, -0.11 | 2, -0.11 |
| 312.3 | A′ | 6, 0.96 | 0, 0.00 | 1, -0.04 |
| 313.8 | A″ | 9, 1.64 | 0, -0.05 | 5, -0.34 |
| 324.6 | A′ | 23, 4.84 | 0, -0.03 | 4, -0.24 |
| 326.9 | A″ | 16, 3.30 | 1, -0.07 | 4, -0.29 |
| 347.0 | A″ | 66, 16.48 | 3, -0.34 | 1, -0.06 |
| 352.0 | A′ | 61, 15.61 | 2, -0.26 | 1, -0.08 |
| 367.4 | A′ | 80, 20.05 | 1, -0.11 | 2, -0.18 |
| 372.4 | A″ | 78, 19.36 | 0, -0.06 | 1, -0.05 |
| 380.5 | A′ | 50, 11.70* | 1, -0.09 | 1, -0.09 |
| 383.8 | A″ | 47, 11.57 | 0, -0.05 | 3, -0.21 |
| 395.2 | A′ | 34, 7.03* | 0, -0.01 | 2, -0.15 |
| 396.1 | A″ | 7, 3.79* | 1, -0.15 | 0, -0.03 |
| 401.8 | A′ | 28, 5.57* | 2, -0.27 | 1, -0.10 |
| 402.4 | A″ | 54, 22.80* | 1, -0.10 | 2, -0.21 |
| 404.2 | A′ | 31, 17.68* | 1, -0.13 | 1, -0.05 |
| 407.4 | A″ | 39, 8.01* | 1, -0.11 | 1, -0.09 |
| 411.4 | A″ | 22, -1.32* | 0, -0.05 | 0, -0.02 |
| 412.2 | A′ | 3, 0.90 | 0, -0.02 | 0, -0.01 |
| 417.1 | A″ | 25, 15.68* | 2, -0.32 | 0, -0.03 |
| 425.3 | A′ | 55, 18.86 | 2, -0.30 | 1, -0.06 |
| 462.7 | A′ | 3, 1.18 | 1, -0.17 | 2, -0.15 |
| 462.8 | A″ | 2, 1.10 | 2, -0.37 | 3, -0.33 |
| 471.4 | A′ | 9, 4.00 | 10, -1.69 | 1, -0.12 |
| 479.1 | A″ | 3, 1.30 | 1, -0.28 | 1, -0.08 |
| 480.4 | A′ | 4, 1.28 | 9, -1.46 | 0, -0.04 |
| 484.9 | A″ | 9, 3.71 | 11, -1.81 | 0, -0.02 |
| 487.2 | A′ | 2, 0.92 | 5, -0.81 | 0, -0.03 |
| 492.1 | A″ | 5, 1.95 | 13, -2.18 | 0, -0.04 |
| 493.2 | A′ | 6, 2.48 | 6, -0.86 | 1, -0.07 |
| 503.1 | A″ | 2, 0.86 | 3, -0.53 | 2, -0.21 |
| 507.3 | A″ | 11, 4.82 | 9, -1.47 | 0, -0.04 |
| 508.0 | A′ | 4, 1.58 | 6, -1.37* | 0, -0.02 |
| 509.2 | A′ | 11, 5.46 | 12, -1.74* | 0, -0.02 |
| 539.0 | A″ | 5, 2.52 | 2, -0.41 | 1, -0.15 |
| 564.9 | A′ | 2, 0.94 | 0, -0.01 | 36, -4.21 |
| 584.5 | A″ | 4, 1.90 | 1, -0.11 | 35, -4.29 |
| 588.2 | A′ | 4, 2.18 | 0, -0.03 | 37, -4.62 |
| 611.1 | A″ | 2, 0.92 | 3, -0.57 | 20, -2.79 |
| 614.2 | A′ | 4, 2.22 | 1, -0.30 | 25, -3.48 |
| 628.9 | A″ | 4, 2.05 | 4, -0.97 | 16, -1.75 |
| 630.2 | A″ | 6, 3.21 | 1, -0.21 | 42, -5.63 |
| 633.5 | A′ | 2, 0.93 | 2, -0.44 | 20, -2.27 |
| 660.9 | A″ | 1, 0.49 | 1, -0.22 | 1, -0.11 |
| 663.9 | A′ | 2, 1.03 | 1, -0.35 | 0, -0.06 |
| 714.0 | A′ | 1, 0.34 | 58, -12.99 | 0, -0.02 |
| 730.1 | A″ | 1, 0.72 | 59, -13.59 | 0, -0.07 |
| 730.6 | A′ | 1, 0.81 | 59, -13.55 | 0, -0.07 |
| 763.8 | A″ | 3, 1.74 | 61, -14.81 | 1, -0.16 |
| 764.7 | A′ | 1, 0.45 | 58, -13.80 | 2, -0.31 |
| 777.3 | A″ | 3, 1.76 | 51, -12.37 | 5, -0.78 |

For a small change of mass, or a mode that the element dominates, and unless the mode mixes with a near one of its own symmetry, a shift is close to ω[√(1 − s(1 − m/m′)) − 1], where m and m′ are the two masses and s is the element's share of the kinetic energy. That is exact for a diatomic molecule, and for any mode to first order in the change of mass. For the mode at 367 cm⁻¹ (A′) with ⁶Li that is 367.4 × [√(1 − 0.798 × -0.1538) − 1] = 21.88 cm⁻¹, against 20.05 from the whole matrix. The shifts are harmonic, and leave out the change of volume and the disorder of a mixture of isotopes.

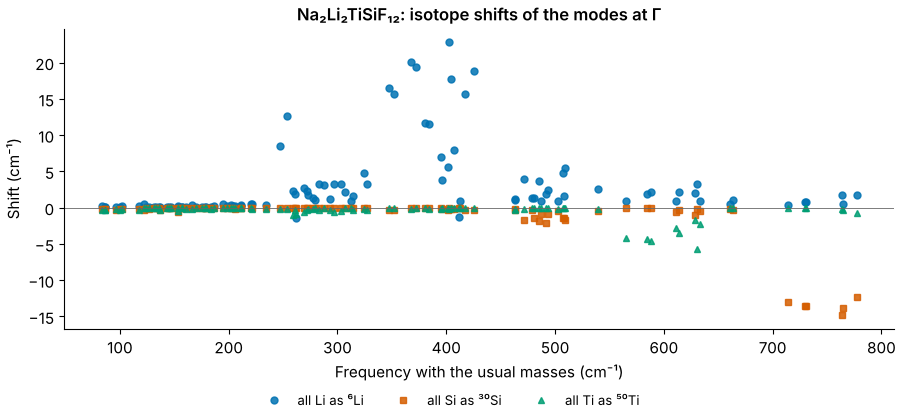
How far each real mode at Γ of polymorph S40 of Na2Li2TiSiF12 moves when all atoms of one element are given another isotope's mass.
